# Growing a film: the amorphous limit and substrates: Fe3Si4Se12F, polymorph S1

The nominal charges in Fe3Si4Se12F are Fe +3, Si +4, Se -2 and F -1.

Five copies of S1, of 100 atoms each, were melted in the learned potential at 2500 K, which is superheated and no melting point, and held there for 8 ps. Each liquid was relaxed as it stood, and also cooled from 1875 to 500 K at 43 K/ps and then relaxed.

To melt it, the crystal was expanded and heated in steps. The slowest element's mean square displacement in each step, as the median of the five, and then in each held liquid over its second half:
```
1200 K  0.99 Å²
1600 K  2.20 Å²
2000 K  3.33 Å²
2500 K  11.13 Å²
in the liquids: 17.6 17.6 19.1 21.0 27.7 Å²
```

Energies in meV/atom at 0 K. Strongest Bragg peak (S1 has 0.99; above 0.5 not counted as a glass). Share of the nominal anions bonded to another one.
```
melt  quench   E - E(S1)  V/V(S1)  Bragg peak  paired anions
   1  at once     +208.2     1.11        0.15           0.37
   2  at once     +176.5     1.12        0.14           0.35
   3  at once     +178.6     1.11        0.22           0.35
   4  at once     +169.2     1.09        0.16           0.29
   5  at once     +221.1     1.08        0.16           0.35
   1  cooled       +96.8     1.19        0.14           0.23
   2  cooled       +98.5     1.19        0.18           0.20
   3  cooled      +107.0     1.11        0.15           0.20
   4  cooled      +106.8     1.19        0.19           0.22
   5  cooled       +91.5     1.24        0.14           0.17
at once: 5 glasses, lowest +169.2, mean +190.7, standard deviation 22.6
cooled: 5 glasses, lowest +91.5, mean +100.1, standard deviation 6.7
```

The samples are small and were cooled in picoseconds, so a real amorphous film would lie lower, and the limit is an upper bound. The standard deviation is between melts, and leaves out the error of the potential. Only lattices were compared, with nothing calculated of the interface or of reactions at it. Matches in large cells often arise by chance. The glasses have more bonds between anions than the crystal, so they aren't quite the same compound in another arrangement.

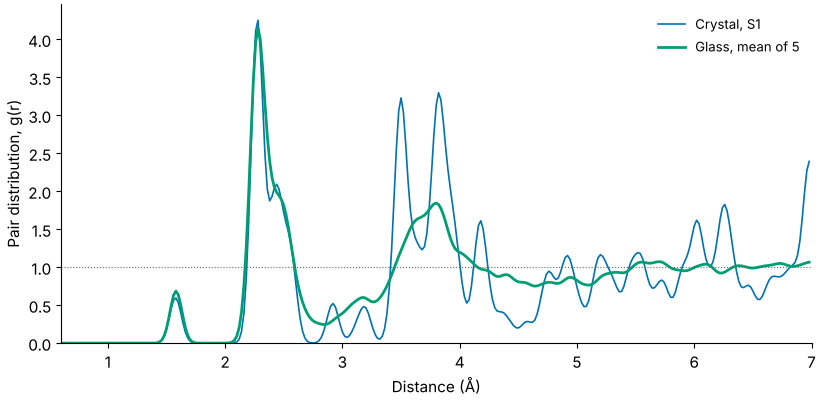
The pair distribution of all atoms in S1 and in the cooled glasses, broadened by 0.05 Å.

Each close polymorph's matches follow. Planes are indexed in the conventional cell on the first line, and a positive strain stretches the film.

```
S1: Pm, a b c 6.078 3.500 22.279, angles 90.0 91.9 90.0, from DFT, at this ordering's positions with shared sites taken as one
substrate  face        film plane  cells, film:substrate  area (Å²)  film's strains (%)
Ge         (1 1 1)     (0 0 1)                       2:3       41.5  -1.06 -1.33
GaAs       (1 1 1)     (0 0 1)                       2:3       41.5  -1.15 -1.41
substrates that match: 2 of 29
```

```
S2: Pm, a b c 12.121 3.499 23.018, angles 90.0 102.8 90.0, from DFT
substrate  face        film plane  cells, film:substrate  area (Å²)  film's strains (%)
Ge         (1 1 1)     (0 0 1)                       2:6       83.1  -1.05 -1.05
GaAs       (1 1 1)     (0 0 1)                       2:6       82.9  -1.13 -1.13
substrates that match: 2 of 29
```

```
S3: Cm, a b c 44.879 3.498 6.070, angles 90.0 90.2 90.0, from DFT, at this ordering's positions with shared sites taken as one
substrate  face        film plane  cells, film:substrate  area (Å²)  film's strains (%)
Ge         (1 1 1)     (1 0 0)                       2:3       41.5  -1.03 -1.21
GaAs       (1 1 1)     (1 0 0)                       2:3       41.5  -1.11 -1.29
substrates that match: 2 of 29
```

```
S4: Pm, a b c 6.043 3.499 22.636, angles 90.0 93.1 90.0, from DFT
substrate  face        film plane  cells, film:substrate  area (Å²)  film's strains (%)
Ge         (1 1 1)     (0 0 1)                       2:3       41.5  -0.76 -1.06
GaAs       (1 1 1)     (0 0 1)                       2:3       41.5  -0.84 -1.14
substrates that match: 2 of 29
```

```
S24: P1, a b c 6.994 9.327 22.756, angles 99.4 93.0 101.9, from DFT
substrates that match: 0 of 29
```

```
F3: Cm, a b c 25.450 3.502 12.089, angles 90.0 115.1 90.0, from DFT, at this ordering's positions with shared sites taken as one
substrate  face        film plane  cells, film:substrate  area (Å²)  film's strains (%)
Ge         (1 1 1)     (1 0 0)                       2:6       83.1  -0.79 -1.12
GaAs       (1 1 1)     (1 0 0)                       2:6       82.9  -0.87 -1.20
substrates that match: 2 of 29
```

```
S21: Cm, a b c 45.493 3.499 6.052, angles 90.0 93.6 90.0, from DFT
substrate  face        film plane  cells, film:substrate  area (Å²)  film's strains (%)
Ge         (1 1 1)     (1 0 0)                       2:3       41.5  -0.91 -1.05
GaAs       (1 1 1)     (1 0 0)                       2:3       41.5  -0.99 -1.13
substrates that match: 2 of 29
```

```
S40: P1, a b c 6.969 12.259 12.924, angles 63.6 82.3 81.9, from DFT
substrate  face        film plane  cells, film:substrate  area (Å²)  film's strains (%)
KTaO3      (1 1 0)     (0 1 0)                       1:4       89.7  +2.87 -2.31
substrates that match: 1 of 29
```

```
S76: P1, a b c 3.508 12.354 22.931, angles 80.5 88.1 89.3, from DFT
substrate  face        film plane  cells, film:substrate  area (Å²)  film's strains (%)
InP        (1 1 1)     (0 0 1)                       2:6       90.0  +2.97 +0.87
substrates that match: 1 of 29
```

```
S18: P1, a b c 7.029 12.603 12.863, angles 61.2 81.9 81.9, from DFT
substrate  face        film plane  cells, film:substrate  area (Å²)  film's strains (%)
KTaO3      (1 1 0)     (0 1 0)                       1:4       89.7  +3.00 -2.71
substrates that match: 1 of 29
```

```
S28: P1, a b c 3.554 12.851 21.926, angles 98.3 90.4 97.7, from DFT
substrates that match: 0 of 29
```

Those substrates' conventional cells, in Å, as relaxed in r²SCAN+rVV10:
```
Ge       Fd-3m     5.654 5.654 5.654
GaAs     F-43m     5.649 5.649 5.649
KTaO3    Pm-3m     3.982 3.982 3.982
InP      F-43m     5.887 5.887 5.887
```
